# Growing a film: the amorphous limit and substrates: Zr5Se4Xe12N24Cl12, polymorph S41

The nominal charges in Zr5Se4Xe12N24Cl12 are Zr +4, Se +4, Xe +4, N -3 and Cl -1.

Five copies of S1, of 114 atoms each, were melted in the learned potential at 2000 K, which is superheated and no melting point, and held there for 8 ps. Each liquid was relaxed as it stood, and also cooled from 1500 to 400 K at 34.4 K/ps and then relaxed.

To melt it, the crystal was expanded and heated in steps. The slowest element's mean square displacement in each step, as the median of the five, and then in each held liquid over its second half:
```
1200 K  2.27 Å²
1600 K  3.23 Å²
2000 K  6.58 Å²
in the liquids: 12.9 9.5 11.2 8.7 10.3 Å²
```

Energies in meV/atom at 0 K. Strongest Bragg peak (S1 has 0.62; above 0.5 not counted as a glass). Share of the nominal anions bonded to another one.
```
melt  quench   E - E(S1)  V/V(S1)  Bragg peak  paired anions
   1  at once      +39.4     1.07        0.22           0.67  not fully relaxed
   2  at once      +34.2     1.08        0.19           0.67  not fully relaxed
   3  at once      +20.6     1.08        0.22           0.67
   4  at once      +23.4     1.09        0.24           0.67
   5  at once      +28.4     1.07        0.17           0.67  not fully relaxed
   1  cooled       +18.9     1.06        0.18           0.67  not fully relaxed
   2  cooled       +16.2     1.06        0.21           0.67  not fully relaxed
   3  cooled       +18.2     1.06        0.21           0.67
   4  cooled       +21.7     1.08        0.23           0.67  not fully relaxed
   5  cooled       +14.4     1.08        0.20           0.67
at once: 5 glasses, lowest +20.6, mean +29.2, standard deviation 7.7
cooled: 5 glasses, lowest +14.4, mean +17.9, standard deviation 2.8
```

The samples are small and were cooled in picoseconds, so a real amorphous film would lie lower, and the limit is an upper bound. The standard deviation is between melts, and leaves out the error of the potential. Only lattices were compared, with nothing calculated of the interface or of reactions at it. Matches in large cells often arise by chance.

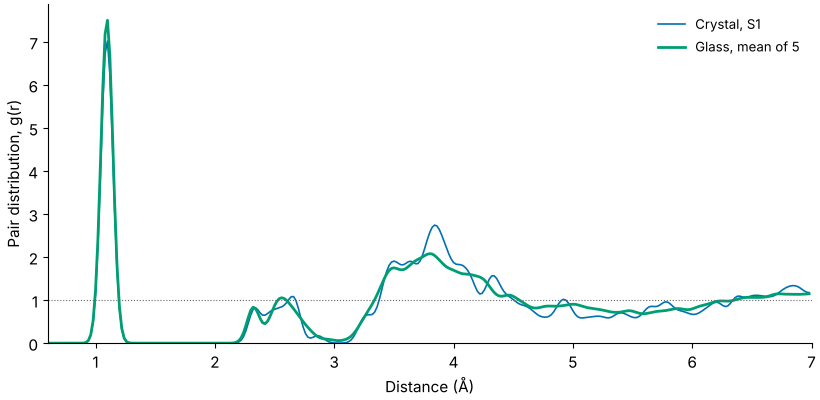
The pair distribution of all atoms in S1 and in the cooled glasses, broadened by 0.05 Å.

Each close polymorph's matches follow. Planes are indexed in the conventional cell on the first line, and a positive strain stretches the film.

```
S41: P1, a b c 10.447 13.343 13.692, angles 78.0 76.8 85.0, from DFT
substrates that match: 0 of 29
```

```
S17: P1, a b c 10.502 13.207 14.496, angles 113.4 97.7 94.5, from DFT
substrates that match: 0 of 29
```

```
S2: P1, a b c 10.473 13.197 13.482, angles 77.0 85.6 86.0, from DFT
substrates that match: 0 of 29
```

```
S11: P1, a b c 10.489 13.201 13.866, angles 77.4 74.3 85.7, from DFT
substrates that match: 0 of 29
```

```
S45: P1, a b c 10.464 13.203 13.253, angles 92.7 91.4 94.6, from DFT
substrates that match: 0 of 29
```

```
F1: P1, a b c 10.485 13.234 13.656, angles 76.1 78.5 85.5, from DFT, at this ordering's positions with shared sites taken as one
substrates that match: 0 of 29
```

```
S5: P1, a b c 10.485 13.220 13.637, angles 76.1 79.1 85.4, from DFT
substrates that match: 0 of 29
```

```
S4: P1, a b c 10.532 13.144 13.445, angles 76.0 86.7 85.7, from DFT
substrates that match: 0 of 29
```

```
S3: P1, a b c 10.502 13.115 13.674, angles 78.6 77.1 86.5, from DFT
substrates that match: 0 of 29
```

```
S6: P1, a b c 10.515 13.136 14.360, angles 114.8 91.0 94.2, from DFT
substrates that match: 0 of 29
```

```
S8: P1, a b c 10.511 13.152 13.829, angles 76.7 75.6 85.7, from DFT
substrates that match: 0 of 29
```

```
S7: P1, a b c 10.531 13.105 13.725, angles 83.2 72.9 85.1, from DFT
substrates that match: 0 of 29
```

```
S190: P1, a b c 10.544 13.230 14.115, angles 81.3 75.9 78.3, from DFT
substrates that match: 0 of 29
```

```
S680: P1, a b c 9.432 12.260 17.048, angles 94.3 99.2 98.5, from DFT
substrates that match: 0 of 29
```
